# The statistical mechanics of Si4SnPbO12

The nominal charges in Si4SnPbO12 are Si +4, Sn +4, Pb +4 and O -2. This works out the orderings within each of its polymorphs, which polymorph is lowest at each temperature, and whether it would split into other compounds. These energies come from a learned interatomic potential, not from DFT, and are for static structures at zero pressure. Heights are in meV per atom above the lowest state that the search found. A structure is given by its space group, its conventional cell in Å and degrees, and one atom of each site, with its Wyckoff position and fractional coordinates. Wave vectors and meshes refer to the primitive cell that was calculated, which isn't always the one printed. An atom's neighbours are those within 1.2 times the distance of its nearest, with each distance scaled by the two atoms' covalent radii, and any within the sum of those radii.

## Exchanges

The energy in eV to exchange two atoms and relax, from the cheapest to the dearest exchange tried:
In S1, in a cell of 54 atoms: Si with Sn, 4.52; Si with Pb, 6.28; Sn with Pb, 0.25.
In S6, in a cell of 36 atoms: Si with Sn, 2.80 to 2.91; Si with Pb, 2.59 to 2.96; Sn with Pb, 0.00 to 0.03.
In S34, in a cell of 36 atoms: Si with Sn, 2.36 to 2.86; Si with Pb, 2.77 to 3.18; Sn with Pb, 0.00 to 0.04.
In S2606, in a cell of 54 atoms: Si with Sn, -3.25 to 1.56; Si with Pb, -6.33 to 0.91; Sn with Pb, 0.04 to 0.05.

## Framework F1

Framework F1 was taken from state S1. In its cell of 54 atoms, Sn and Pb share sites, which gives 20 arrangements. With the shared sites taken as alike it has space group P-31m, and 72 symmetry operations map the cell on itself. Symmetry leaves 3 distinct ones, and all were relaxed.

At 300 K, kT = 0.02585 eV. For F1, the 3 largest terms g exp(−ΔE/kT), with ΔE in eV for the cell of 54 atoms above its lowest ordering, and g the number of arrangements that an ordering stands for:
2 × exp(−0.0000/0.02585) = 2
6 × exp(−0.1808/0.02585) = 0.005508
12 × exp(−0.2476/0.02585) = 0.0008297
Z = 2.006, so F = −kT ln Z = -0.0180 eV for the cell, or -0.33 meV/atom. The mean ΔE is 0.0006 eV, so S = ln Z + ⟨ΔE⟩/kT = 0.696 + 0.023 = 0.719 k for the cell, against ln 20 = 2.996 k for a random arrangement.

The lowest ordering of F1:
P-31m; a 4.648, b 4.648, c 8.812, α 90.0, β 90.0, γ 120.0
Si 4h 0.333 0.667 0.754
Sn 1a 0.000 0.000 0.000
Pb 1b 0.000 0.000 0.500
O 6k 0.360 0.000 0.863
O 6k 0.000 0.372 0.355
Si has 6 O at 1.76–1.77 Å; Sn has 6 O at 2.06 Å; Pb has 6 O at 2.15 Å.
Volume 9.16 Å³/atom. Energy 0.0 meV/atom.

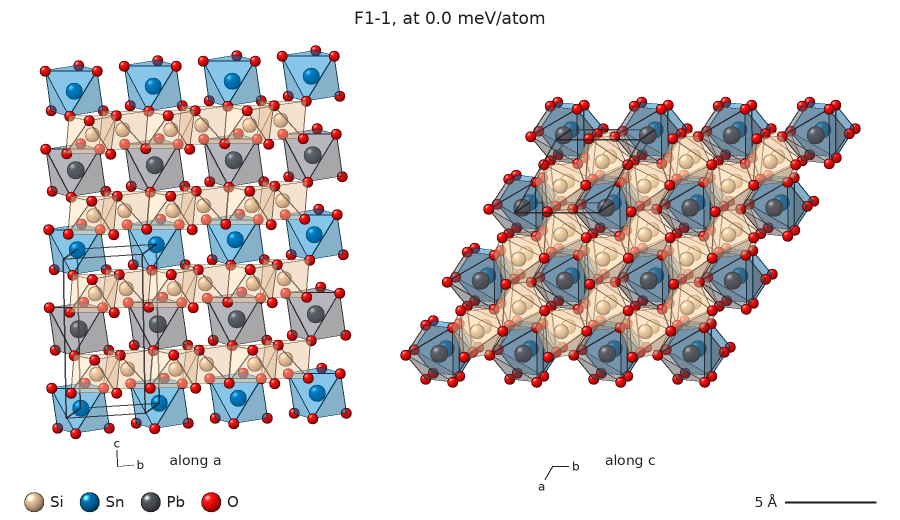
F1-1, at 0.0 meV/atom, seen along a (left) and along c (right), with its conventional cell outlined. Polyhedra are drawn round Si, Sn and Pb.

The special quasirandom structure of F1, relaxed:
R-3m; a 8.051, b 8.051, c 26.424, α 90.0, β 90.0, γ 120.0
Si 36i 0.998 0.332 0.250
Sn 3a 0.667 0.333 0.333
Sn 6c 0.000 0.000 0.167
Pb 6c 0.333 0.667 0.333
Pb 3b 0.333 0.667 0.167
O 18h 0.247 0.123 0.286
O 18h 0.209 0.419 0.286
O 18h 0.546 0.454 0.287
O 18h 0.880 0.120 0.121
O 18h 0.210 0.420 0.119
O 18h 0.121 0.241 0.213
Si has 6 O at 1.75–1.78 Å; Sn has 6 O at 2.07–2.08 Å; Pb has 6 O at 2.13–2.14 Å.
Volume 9.16 Å³/atom. Energy +3.3 meV/atom.

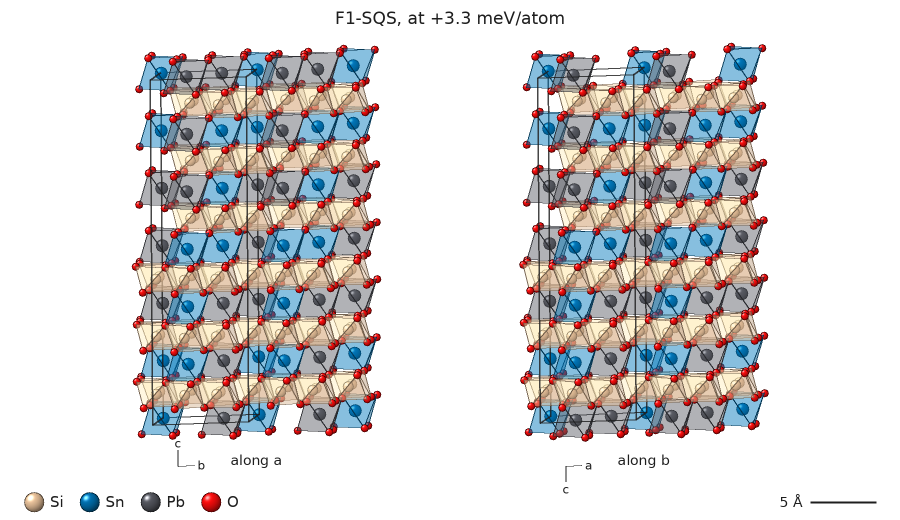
F1-SQS, at +3.3 meV/atom, seen along a (left) and along b (right), with its conventional cell outlined. Polyhedra are drawn round Si, Sn and Pb.

## Framework F2

Framework F2 was taken from state S6. In its cell of 36 atoms, Sn and Pb share sites, which gives 6 arrangements. With the shared sites taken as alike it has space group C2/c, and 8 symmetry operations map the cell on itself. Symmetry leaves 2 distinct ones, and all were relaxed.

The lowest ordering of F2:
P-1; a 7.396, b 7.400, c 9.463, α 102.7, β 110.6, γ 105.5
Si 2i 0.121 0.807 0.082
Si 2i 0.278 0.714 0.827
Si 2i 0.715 0.784 0.665
Si 2i 0.888 0.707 0.420
Sn 2i 0.611 0.986 0.376
Pb 2i 0.382 0.507 0.126
O 2i 0.413 0.415 0.317
O 2i 0.890 0.147 0.551
O 2i 0.448 0.649 0.954
O 2i 0.315 0.766 0.208
O 2i 0.552 0.861 0.545
O 2i 0.693 0.752 0.299
O 2i 0.869 0.743 0.588
O 2i 0.841 0.962 0.838
O 2i 0.133 0.762 0.912
O 2i 0.148 0.522 0.663
O 2i 0.604 0.098 0.206
O 2i 0.095 0.343 0.938
Si has 4 O at 1.59–1.67 Å; Sn has 6 O at 1.96–2.13 Å; Pb has 6 O at 2.04–2.25 Å.
Volume 12.16 Å³/atom. Energy +0.8 meV/atom.

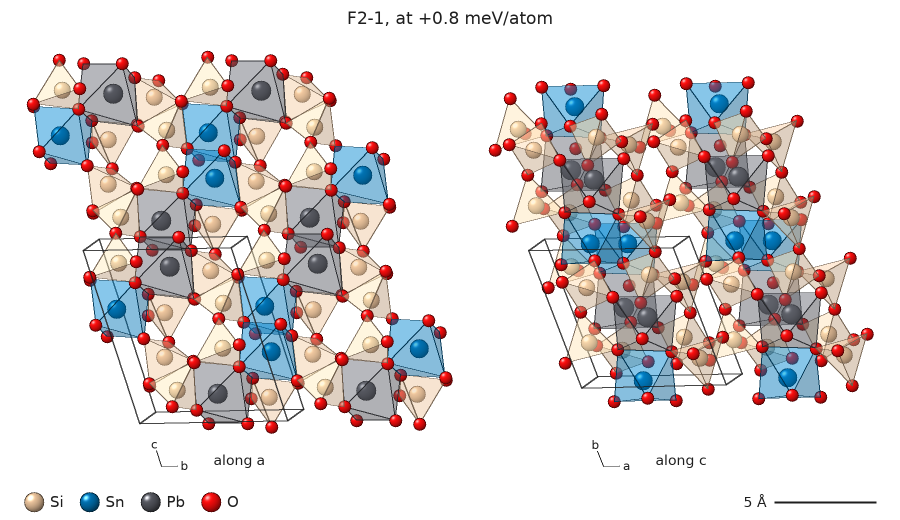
F2-1, at +0.8 meV/atom, seen along a (left) and along c (right), with its conventional cell outlined. Polyhedra are drawn round Si, Sn and Pb.

The special quasirandom structure of F2, relaxed:
P-1; a 7.395, b 7.400, c 9.463, α 102.7, β 110.5, γ 105.5
Si 2i 0.112 0.793 0.081
Si 2i 0.285 0.716 0.835
Si 2i 0.722 0.786 0.673
Si 2i 0.879 0.693 0.417
Sn 2i 0.389 0.514 0.124
Pb 2i 0.618 0.993 0.374
O 2i 0.396 0.402 0.294
O 2i 0.905 0.157 0.562
O 2i 0.448 0.640 0.955
O 2i 0.307 0.748 0.201
O 2i 0.552 0.851 0.545
O 2i 0.685 0.734 0.292
O 2i 0.867 0.737 0.588
O 2i 0.853 0.978 0.837
O 2i 0.131 0.757 0.912
O 2i 0.158 0.538 0.662
O 2i 0.587 0.085 0.183
O 2i 0.110 0.353 0.949
Si has 4 O at 1.59–1.67 Å; Sn has 6 O at 1.96–2.13 Å; Pb has 6 O at 2.04–2.25 Å.
Volume 12.16 Å³/atom. Energy +0.8 meV/atom.

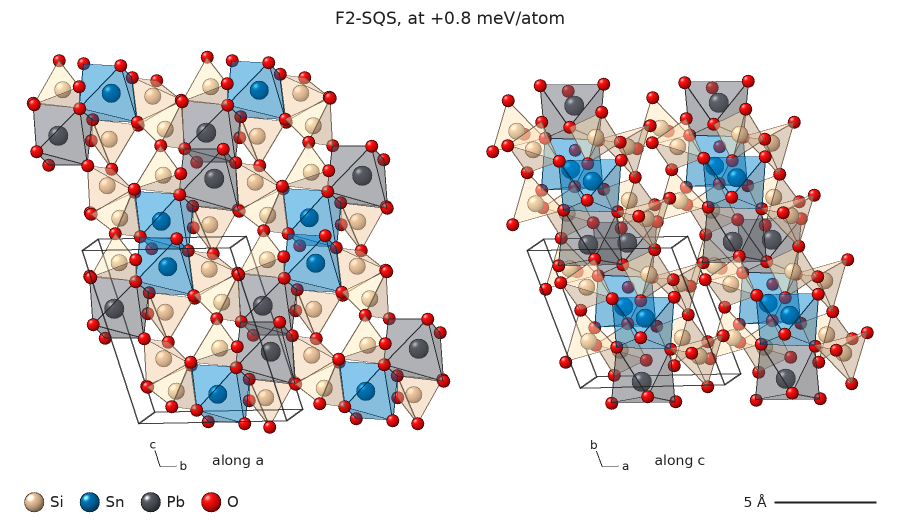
F2-SQS, at +0.8 meV/atom, seen along a (left) and along c (right), with its conventional cell outlined. Polyhedra are drawn round Si, Sn and Pb.

## Framework F3

Framework F3 was taken from state S34. In its cell of 36 atoms, Sn and Pb share sites, which gives 6 arrangements. With the shared sites taken as alike it has space group Pbcn, and 8 symmetry operations map the cell on itself. Symmetry leaves 3 distinct ones, and all were relaxed.

The lowest ordering of F3:
P2/c; a 9.227, b 8.911, c 5.309, α 90.0, β 90.3, γ 90.0
Si 4g 0.796 0.583 0.912
Si 4g 0.302 0.915 0.100
Sn 2f 0.500 0.390 0.750
Pb 2e 0.000 0.882 0.750
O 4g 0.841 0.244 0.412
O 4g 0.354 0.256 0.606
O 4g 0.122 0.925 0.088
O 4g 0.616 0.433 0.424
O 4g 0.146 0.499 0.338
O 4g 0.643 0.996 0.654
Si has 4 O at 1.60–1.66 Å; Sn has 6 O at 1.95–2.12 Å; Pb has 6 O at 2.04–2.23 Å.
Volume 12.12 Å³/atom. Energy +6.2 meV/atom.

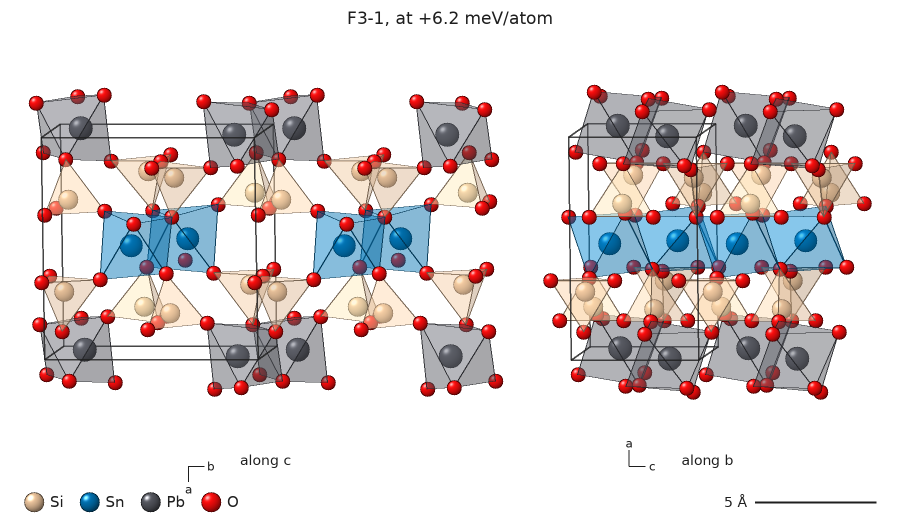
F3-1, at +6.2 meV/atom, seen along c (left) and along b (right), with its conventional cell outlined. Polyhedra are drawn round Si, Sn and Pb.

The special quasirandom structure of F3, relaxed:
Pnc2; a 5.312, b 9.222, c 8.903, α 90.0, β 90.0, γ 90.0
Si 4c 0.343 0.296 0.417
Si 4c 0.153 0.801 0.085
Sn 2a 0.000 0.000 0.390
Pb 2b 0.500 0.000 0.619
O 4c 0.851 0.355 0.754
O 4c 0.655 0.839 0.743
O 4c 0.160 0.621 0.070
O 4c 0.676 0.617 0.929
O 4c 0.907 0.643 0.497
O 4c 0.593 0.147 0.999
Si has 4 O at 1.59–1.67 Å; Sn has 6 O at 1.96–2.13 Å; Pb has 6 O at 2.03–2.22 Å.
Volume 12.12 Å³/atom. Energy +7.3 meV/atom.

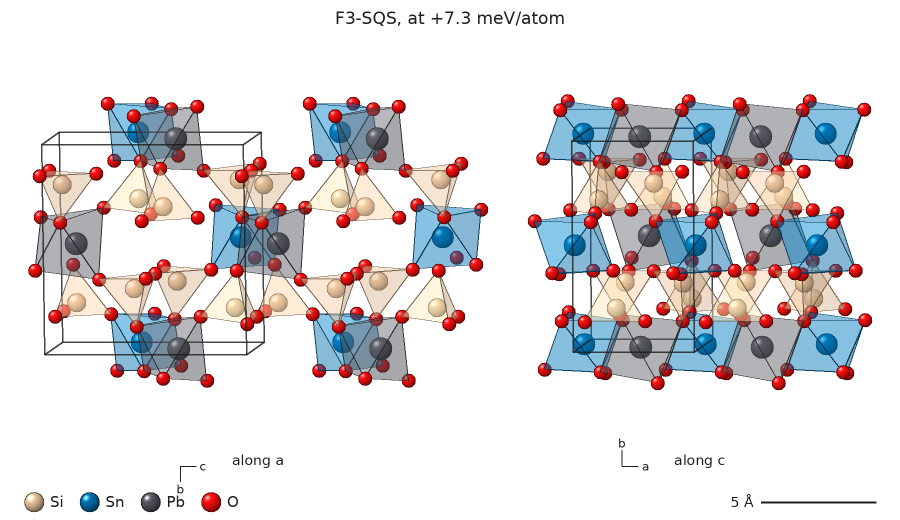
F3-SQS, at +7.3 meV/atom, seen along a (left) and along c (right), with its conventional cell outlined. Polyhedra are drawn round Si, Sn and Pb.

## Framework F4

Framework F4 was taken from state S2606. In its cell of 54 atoms, Si, Sn and Pb share sites, which gives 371280 arrangements. With the shared sites taken as alike it has space group Cc, and 2 symmetry operations map the cell on itself. 948 distinct ones were relaxed. A lattice cluster expansion proposed most of them, by importance sampling, but every energy is the potential's own. In 828 the atoms left the framework as they relaxed.

At 300 K, kT = 0.02585 eV. For F4, the 10 largest terms g exp(−ΔE/kT), with ΔE in eV for the cell of 54 atoms above its lowest ordering, and g the number of arrangements that an ordering stands for:
2 × exp(−0.0000/0.02585) = 2
2 × exp(−0.1534/0.02585) = 0.005305
2 × exp(−0.3019/0.02585) = 1.698e-05
2 × exp(−0.3861/0.02585) = 6.529e-07
2 × exp(−0.4062/0.02585) = 3.002e-07
2 × exp(−0.4212/0.02585) = 1.68e-07
2 × exp(−0.7274/0.02585) = 1.207e-12
2 × exp(−0.7927/0.02585) = 9.657e-14
2 × exp(−0.7974/0.02585) = 8.035e-14
2 × exp(−0.8861/0.02585) = 2.597e-15
The other 938 orderings add 2.22e-15.
Z = 2.005, so F = −kT ln Z = -0.0180 eV for the cell, or -0.33 meV/atom. The mean ΔE is 0.0004 eV, so S = ln Z + ⟨ΔE⟩/kT = 0.696 + 0.016 = 0.712 k for the cell, against ln 371280 = 12.824 k for a random arrangement.

At 900 K, kT = 0.07756 eV. For F4, the 10 largest terms g exp(−ΔE/kT), with ΔE in eV for the cell of 54 atoms above its lowest ordering, and g the number of arrangements that an ordering stands for:
2 × exp(−0.0000/0.07756) = 2
2 × exp(−0.1534/0.07756) = 0.2769
2 × exp(−0.3019/0.07756) = 0.0408
2 × exp(−0.3861/0.07756) = 0.01377
2 × exp(−0.4062/0.07756) = 0.01063
2 × exp(−0.4212/0.07756) = 0.008758
2 × exp(−0.7274/0.07756) = 0.000169
2 × exp(−0.7927/0.07756) = 7.283e-05
2 × exp(−0.7974/0.07756) = 6.85e-05
2 × exp(−0.8861/0.07756) = 2.182e-05
The other 938 orderings add 5.38e-05.
Z = 2.351, so F = −kT ln Z = -0.0663 eV for the cell, or -1.23 meV/atom. The mean ΔE is 0.0291 eV, so S = ln Z + ⟨ΔE⟩/kT = 0.855 + 0.375 = 1.230 k for the cell, against ln 371280 = 12.824 k for a random arrangement.

For F4 against temperature: the mean energy and the free energy of the arrangements (meV/atom above the lowest state, without vibrations), their entropy and heat capacity (k per atom), the lowest ordering's share, and the Warren–Cowley parameters of nearest shared sites (Si-Sn, Si-Pb, Sn-Pb), which are negative where unlike neighbours are commoner than by chance. Where the atoms' sizes differ much, that shell can miss the longer bonds, and since the parameters are normalised by the overall composition they can then pass their usual bounds. An ordering's symmetry copies count as arrangements here. A random arrangement's entropy is 0.237 k per atom.
100 K: E +110.1, F +110.0, S 0.013, C 0.000, lowest 100%, α 0.40 0.40 -2.00; 100% has left the framework
200 K: E +110.1, F +109.9, S 0.013, C 0.000, lowest 100%, α 0.40 0.40 -2.00; 100% has left the framework
300 K: E +110.1, F +109.8, S 0.013, C 0.002, lowest 100%, α 0.40 0.40 -2.00; 100% has left the framework
450 K: E +110.1, F +109.6, S 0.015, C 0.006, lowest 98%, α 0.40 0.39 -2.00; 100% has left the framework
600 K: E +110.2, F +109.4, S 0.017, C 0.010, lowest 95%, α 0.40 0.38 -2.00; 100% has left the framework
750 K: E +110.4, F +109.1, S 0.020, C 0.015, lowest 90%, α 0.39 0.36 -2.00; 100% has left the framework
900 K: E +110.6, F +108.9, S 0.023, C 0.018, lowest 85%, α 0.39 0.34 -2.01; 100% has left the framework
1050 K: E +110.9, F +108.5, S 0.026, C 0.021, lowest 80%, α 0.38 0.32 -2.01; 100% has left the framework
1200 K: E +111.2, F +108.2, S 0.029, C 0.022, lowest 74%, α 0.37 0.30 -2.02; 100% has left the framework
1500 K: E +111.8, F +107.4, S 0.034, C 0.024, lowest 65%, α 0.34 0.27 -2.02; 100% has left the framework
1800 K: E +112.4, F +106.4, S 0.038, C 0.026, lowest 56%, α 0.32 0.25 -2.02; 100% has left the framework

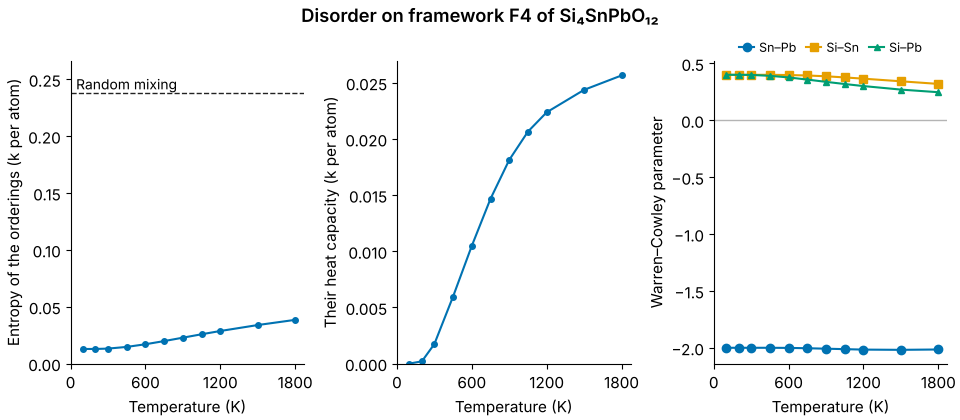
The orderings of framework F4 in equilibrium, without vibrations. Their entropy is 0.013 k per atom at 300 K and 0.023 at 900 K, against 0.237 for random mixing. A negative Warren–Cowley parameter means that unlike neighbours are commoner than by chance; up to 100% of the weight is on orderings that left the framework.

The lowest ordering of F4:
P1; a 7.047, b 8.759, c 12.423, α 106.5, β 100.3, γ 97.0
Si 0.444 0.604 0.215
Si 0.848 0.433 0.468
Si 0.698 0.115 0.536
Si 0.191 0.678 0.627
Si 0.356 0.326 0.754
Si 0.051 0.916 0.797
Si 0.069 0.768 0.971
Si 0.395 0.164 0.927
Si 0.294 0.186 0.500
Si 0.928 0.236 0.779
Si 0.410 0.666 0.862
Si 0.714 0.743 0.433
Sn 0.047 0.379 0.048
Sn 0.711 0.309 0.189
Sn 0.876 0.722 0.180
Pb 0.546 0.936 0.100
Pb 0.144 0.091 0.221
Pb 0.202 0.838 0.427
O 0.926 0.676 0.025
O 0.265 0.286 0.986
O 0.890 0.349 0.896
O 0.583 0.810 0.947
O 0.585 0.159 0.023
O 0.213 0.929 0.073
O 0.217 0.575 0.158
O 0.984 0.223 0.134
O 0.573 0.708 0.152
O 0.851 0.956 0.190
O 0.841 0.478 0.132
O 0.527 0.132 0.228
O 0.163 0.857 0.267
O 0.493 0.720 0.352
O 0.253 0.247 0.387
O 0.887 0.386 0.341
O 0.880 0.732 0.353
O 0.511 0.440 0.221
O 0.053 0.504 0.564
O 0.760 0.262 0.485
O 0.115 0.054 0.502
O 0.312 0.732 0.538
O 0.460 0.065 0.482
O 0.730 0.591 0.486
O 0.746 0.204 0.672
O 0.352 0.682 0.735
O 0.055 0.810 0.667
O 0.753 0.933 0.512
O 0.123 0.312 0.746
O 0.380 0.317 0.624
O 0.273 0.979 0.874
O 0.946 0.810 0.864
O 0.441 0.196 0.810
O 0.941 0.060 0.790
O 0.480 0.495 0.842
O 0.225 0.659 0.922
Si has 4 O at 1.57–1.68 Å; Sn has 5 or 6 O at 1.94–2.29 Å; Pb has 4 or 5 O at 1.98–2.30 Å (uncounted ones from 2.38).
Volume 13.17 Å³/atom. Energy +110.1 meV/atom.

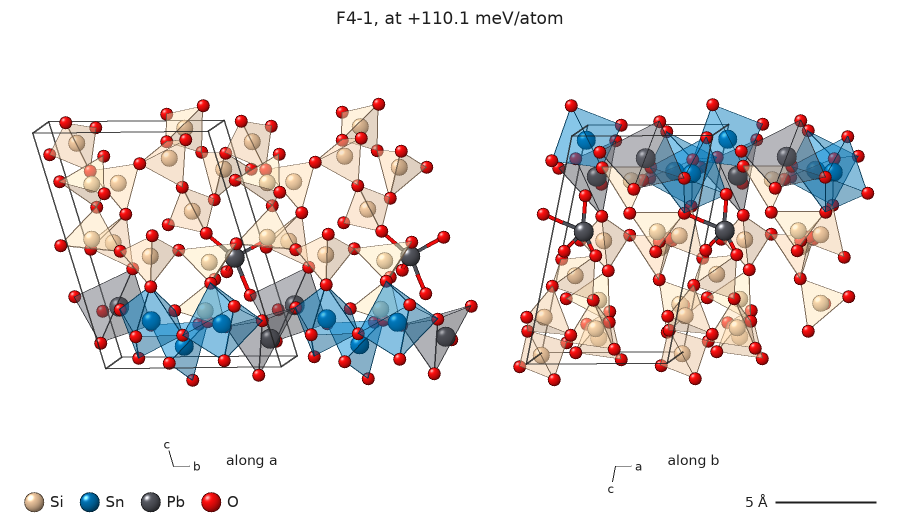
F4-1, at +110.1 meV/atom, seen along a (left) and along b (right), with its conventional cell outlined. Polyhedra are drawn round Si, Sn and Pb where four to nine neighbours enclose it.

The special quasirandom structure of F4, relaxed:
P1; a 5.799, b 9.170, c 13.110, α 101.3, β 100.8, γ 95.3
Si 0.149 0.056 0.203
Si 0.734 0.054 0.522
Si 0.548 0.481 0.599
Si 0.235 0.977 0.568
Si 0.953 0.891 0.801
Si 0.993 0.221 0.881
Si 0.367 0.791 0.878
Si 0.383 0.198 0.435
Si 0.717 0.599 0.843
Si 0.560 0.034 0.784
Si 0.301 0.389 0.094
Si 0.438 0.730 0.493
Sn 0.023 0.708 0.065
Sn 0.025 0.373 0.681
Sn 0.580 0.947 0.115
Pb 0.863 0.354 0.175
Pb 0.625 0.660 0.243
Pb 0.941 0.593 0.464
O 0.543 0.330 0.072
O 0.727 0.802 0.033
O 0.886 0.546 0.935
O 0.522 0.953 0.881
O 0.274 0.816 0.992
O 0.068 0.309 0.005
O 0.886 0.588 0.160
O 0.122 0.877 0.192
O 0.734 0.461 0.306
O 0.369 0.096 0.147
O 0.326 0.576 0.109
O 0.884 0.107 0.152
O 0.222 0.364 0.203
O 0.655 0.710 0.416
O 0.194 0.148 0.324
O 0.626 0.125 0.422
O 0.232 0.618 0.395
O 0.619 0.879 0.251
O 0.502 0.925 0.521
O 0.797 0.190 0.624
O 0.435 0.376 0.478
O 0.207 0.785 0.557
O 0.847 0.462 0.562
O 0.947 0.958 0.519
O 0.735 0.487 0.727
O 0.327 0.040 0.697
O 0.741 0.940 0.721
O 0.572 0.654 0.586
O 0.309 0.454 0.648
O 0.281 0.137 0.527
O 0.821 0.768 0.848
O 0.067 0.052 0.881
O 0.445 0.624 0.849
O 0.162 0.795 0.773
O 0.132 0.314 0.814
O 0.706 0.199 0.842
Si has 4 or 5 O at 1.58–1.90 Å; Sn has 5 or 6 O at 1.91–2.27 Å; Pb has 5 O at 1.99–2.24 Å.
Volume 12.33 Å³/atom. Energy +200.4 meV/atom.

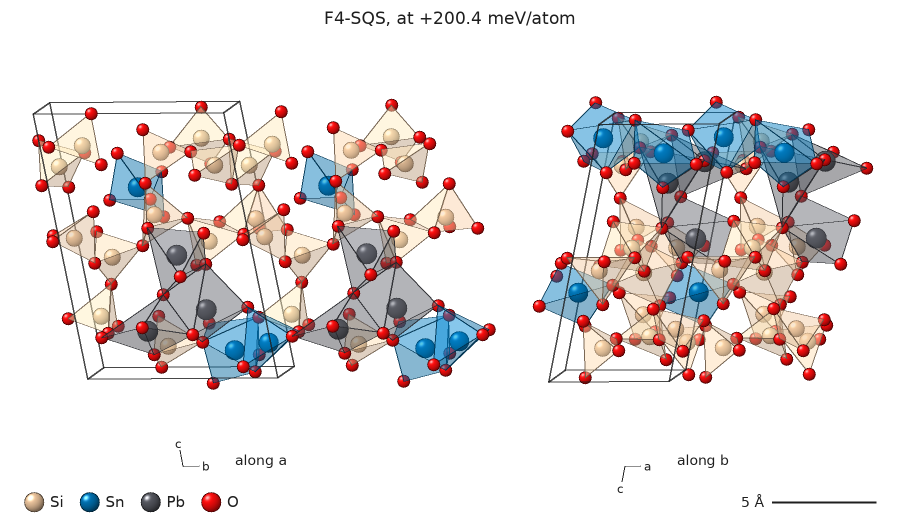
F4-SQS, at +200.4 meV/atom, seen along a (left) and along b (right), with its conventional cell outlined. Polyhedra are drawn round Si, Sn and Pb.

## Competing phases

63 phases of these elements were relaxed in the same potential. They are known or predicted structures, some with an element swapped. The lowest mixture of them with the composition Si4SnPbO12, by shares of the atoms, with formation energies in eV per atom:
0.6667 of SiO2 (P3221), -3.1485
0.1667 of SnO2 (P42/mnm), -1.9607
0.1667 of PbO2 (Pbcn), -0.8978
The mixture's formation energy is -2.5754 and that of the lowest state of Si4SnPbO12 is -2.5069 eV per atom, so the crystal lies 68.5 meV/atom above the mixture at 0 K, without zero-point energy. At 0 K in this potential, Si4SnPbO12 is unstable against decomposition into SiO2, SnO2 and PbO2. A competing phase that the list lacks would raise that height.

Other phases, with the space group that each started in, its formation energy in eV per atom and its height in meV per atom above that mixture's plane, which isn't unique, as the mixture has fewer phases than elements:
SiPbO3 (P2/c) -2.368, 0
PbO2 (P42/mnm) -0.896, +2
SiO2 (C2/c) -3.147, +2
SiO2 (I-42d) -3.139, +10
SnO2 (Pbcn) -1.950, +11
Pb2O3 (P21/c) -1.002, +16
SnPbO4 (Cmmm) -1.413, +16
Pb3O4 (P42/mbc) -1.050, +19
Pb3O4 (Pbam) -1.050, +19
SiPb2O4 (C2) -2.011, +23
SiPb2O4 (C2/c) -2.011, +23
Si2Pb3O7 (R-3c) -2.146, +27
Pb2O3 (P21/m) -0.981, +37
SnPb2O4 (P42/mbc) -1.485, +40
Pb3O4 (Pbam) -1.021, +49
SiPb3O5 (P21) -1.799, +50
Si2SnO6 (C2/c) -2.695, +58
SnPbO3 (R-3) -1.596, +60
Si4PbO9 (C2) -2.806, +63
Pb3O5 (Cmce) -0.904, +69
SnPbO3 (Pbam) -1.562, +93
Pb5O6 (P21/c) -1.023, +93
PbO (Pbcm) -1.102, +96
PbO (P4/nmm) -1.102, +96
PbO (Pca21) -1.099, +99
PbO (Pbcm) -1.098, +100
Sn2Pb2O7 (Fd-3m) -1.401, +131
O2 (C2/m) 0.000, +297
O2 (P41212) 0.001, +298
SiSnO3 (P2/c) -2.433, +573
Sn2O3 (R-3) -1.689, +605
SnPbO2 (P4mm) -1.281, +715
Sn3O4 (P42/mbc) -1.638, +798
Sn3O4 (Pbam) -1.638, +798
Sn5O6 (P21/c) -1.571, +994
SiSn6O8 (P63mc) -1.754, +1110
SnO (P4/nmm) -1.430, +1362
SnO (Cmce) -1.430, +1362
SnO (Pca21) -1.421, +1371
Pb (Fm-3m) 0.000, +2099
Pb (P63/mmc) 0.005, +2104
Pb (P63/mmc) 0.009, +2107
SnPb8 (I4/mmm) 0.018, +2471
SnPb7 (Fm-3m) 0.021, +2519
Sn2Pb13 (P-1) 0.021, +2545
SnPb5 (Cmmm) 0.027, +2658
SnPb4 (R-3m) 0.027, +2764
Sn (Fd-3m) 0.000, +5288
Sn (I41/amd) 0.037, +5324
Sn (Pm-3n) 0.063, +5350
Sn (I4/mmm) 0.085, +5373
Si (Fd-3m) 0.000, +8851
Si (P63/mmc) 0.014, +8865
Si (P63/mmc) 0.103, +8954

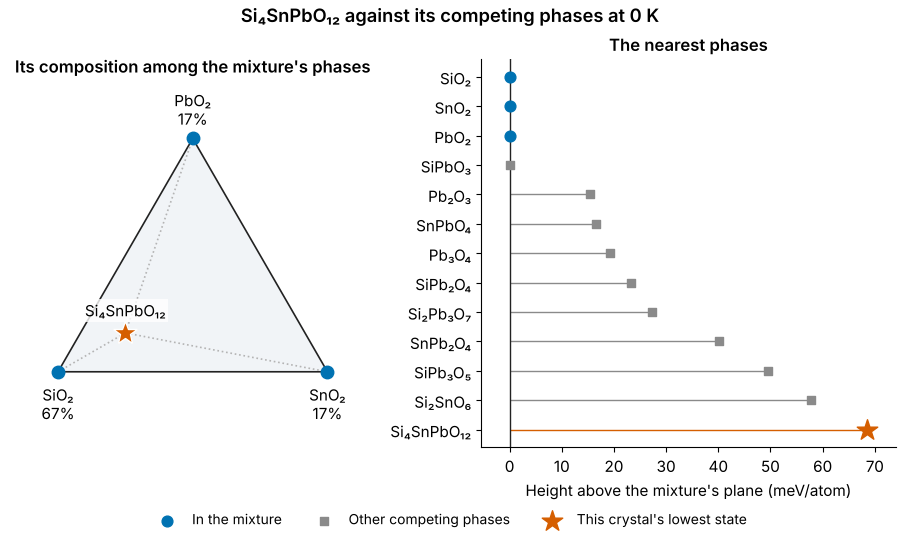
At 0 K the lowest state of Si4SnPbO12 lies 68.5 meV/atom above the lowest mixture of the competing phases that were tried, which by shares of the atoms is 67% SiO2, 17% SnO2 and 17% PbO2. On the right, the lowest form of each nearby phase is set against a plane through the mixture's energies. With fewer phases than elements that plane isn't unique, so the other phases' heights depend on its choice.

## The polymorphs against temperature

A polymorph is one ordered structure, or one framework with all its orderings, and states of nearly the same structure count as one. Its free energy is its static energy, with the free energy of its own orderings if it has any, plus harmonic vibrations, which for a framework are interpolated between those of up to three orderings. The symmetry copies of a framework's lowest ordering don't count as entropy in it. Polymorphs don't mix: at each temperature the crystal takes the one of lowest free energy. The harmonic estimate flatters floppy frameworks, above all when hot, and knows nothing of melting. Orderings are worked out for only a few frameworks at most, so any other polymorph has no entropy of mixing, and its free energy is an upper bound.

The polymorphs in order of free energy at 300 K, with the space group (at a tolerance of its own, so it can differ from the other tables') and the volume in Å³/atom of the lowest state, and the energy in meV per atom above the products: static, and then the free energy at 100, 300, 600 and 900 K:
F2, P-1, 12.16: +69.4; +69.7, +71.3, +89.8, +108.6 (orderings of one framework; soft modes, so its free energy is rough)
F3, P2/c, 12.12: +74.7; +74.6, +75.3, +92.6, +110.2 (orderings of one framework; soft modes, so its free energy is rough)
F1, P-31m, 9.16: +68.5; +73.3, +81.6, +113.0, +144.2 (orderings of one framework)
S38, P31m, 9.20: +86.7; +91.0, +99.1, +130.1, +161.5
S39, Cm, 9.25: +88.3; +92.6, +100.4, +131.1, +162.3
S41, Cm, 9.24: +88.5; +92.7, +100.6, +131.4, +162.6
S63, P1, 12.24: +99.9; +100.0, +101.3, +119.7, +138.5 (soft modes, so its free energy is rough)
S44, P1, 9.29: +89.9; +93.8, +101.4, +131.6, +162.3
S72, C2, 12.27: +102.7; +101.8, +101.5, +117.2, +133.3 (soft modes, so its free energy is rough)
S43, Cm, 9.30: +89.7; +93.8, +101.6, +132.2, +163.2
S46, P1, 9.30: +90.6; +94.6, +102.2, +132.6, +163.3
S70, P1, 12.22: +102.0; +101.6, +102.9, +120.9, +139.2 (orderings of one framework, which takes in F4; vibrations borrowed from the most alike state; soft modes, so its free energy is rough)
S47, C2, 9.30: +91.3; +95.3, +103.0, +133.3, +164.1
S48, R3, 9.28: +91.7; +95.9, +103.9, +134.8, +166.1
S79, Pc, 12.26: +105.7; +105.6, +106.7, +124.7, +143.1 (soft modes, so its free energy is rough)
S53, P-31m, 9.22: +95.2; +99.6, +107.8, +138.9, +170.6
S175, P1, 14.53: +118.8; +115.5, +112.1, +122.4, +133.1 (vibrations borrowed from the most alike state; soft modes, so its free energy is rough)
S185, P1, 14.45: +119.2; +115.9, +112.5, +122.8, +133.5 (vibrations borrowed from the most alike state; soft modes, so its free energy is rough)
S197, P21, 14.55: +120.1; +116.8, +113.4, +123.7, +134.4 (vibrations borrowed from the most alike state; soft modes, so its free energy is rough)
S229, P1, 14.24: +123.3; +121.8, +120.6, +134.7, +149.2 (vibrations borrowed from the most alike state; soft modes, so its free energy is rough)
S287, P1, 15.14: +130.0; +126.7, +123.2, +133.5, +144.2 (vibrations borrowed from the most alike state; soft modes, so its free energy is rough)
S280, P21, 12.60: +128.6; +126.2, +123.9, +135.9, +148.3 (vibrations borrowed from the most alike state; soft modes, so its free energy is rough)

Would Si4SnPbO12 split into other compounds? At each temperature in K, its lowest polymorph, that polymorph's free energy in meV per atom above the products', so that it splits where this is positive, and the reaction:
0 (static): S1, +68.5; Si4SnPbO12 → 4 SiO2 + SnO2 + PbO2
100: F2, +69.7; Si4SnPbO12 → 4 SiO2 + SnO2 + PbO2
200: F2, +70.4; Si4SnPbO12 → 4 SiO2 + SnO2 + PbO2
300: F2, +71.3; Si4SnPbO12 → 4 SiO2 + SnO2 + PbO2
450: F2, +80.1; 2 Si4SnPbO12 → 6 SiO2 + 2 SnO2 + 2 SiPbO3 + O2 (gas)
600: F2, +89.8; 2 Si4SnPbO12 → 6 SiO2 + 2 SnO2 + 2 SiPbO3 + O2 (gas)
750: F2, +99.2; 2 Si4SnPbO12 → 6 SiO2 + 2 SnO2 + 2 SiPbO3 + O2 (gas)
900: F2, +108.6; 2 Si4SnPbO12 → 6 SiO2 + 2 SnO2 + 2 SiPbO3 + O2 (gas)

In this potential, at 100, 200 and 300 K Si4SnPbO12 is unstable, and would split into PbO2, SiO2 and SnO2; at 450, 600, 750 and 900 K it is unstable, and would split into SiO2, SiPbO3, SnO2 and O2 gas. The products are the lowest mixture of the competing phases at each temperature, as ordered harmonic solids or ideal gases at 1 bar. There are no liquids, so a temperature at which a gas appears is rough. They form no solid solutions, which flatters a hot crystal. Nothing here says how fast it would split.

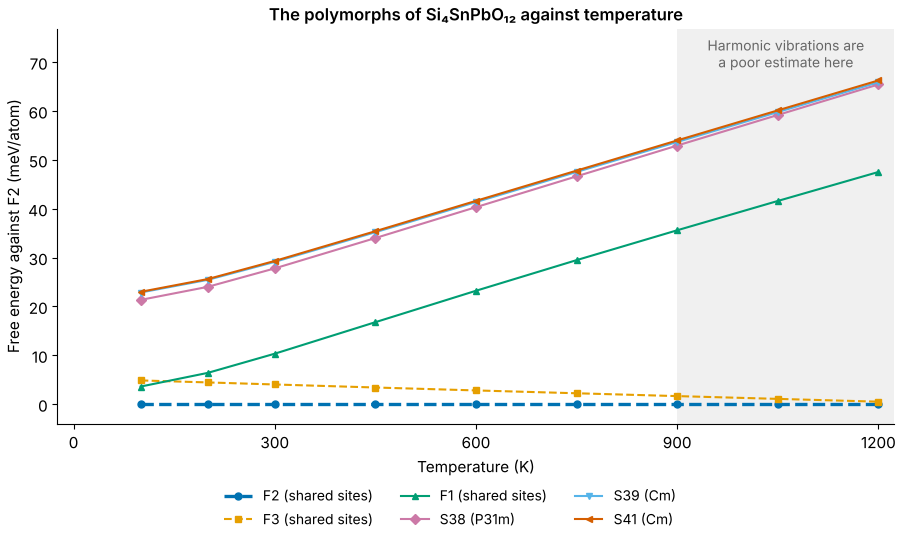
The free energies of the 6 polymorphs that come nearest to the lowest at some temperature up to 900 K, each with harmonic vibrations and any orderings of its own. The lowest is F2 from 100 to 900 K. The next is F3 at 300 K, 4.0 meV/atom higher, and F3 at 900 K, 1.7 meV/atom higher. Dashed lines are rough: F2 and F3 owe much to soft modes, where the harmonic estimate is poor.

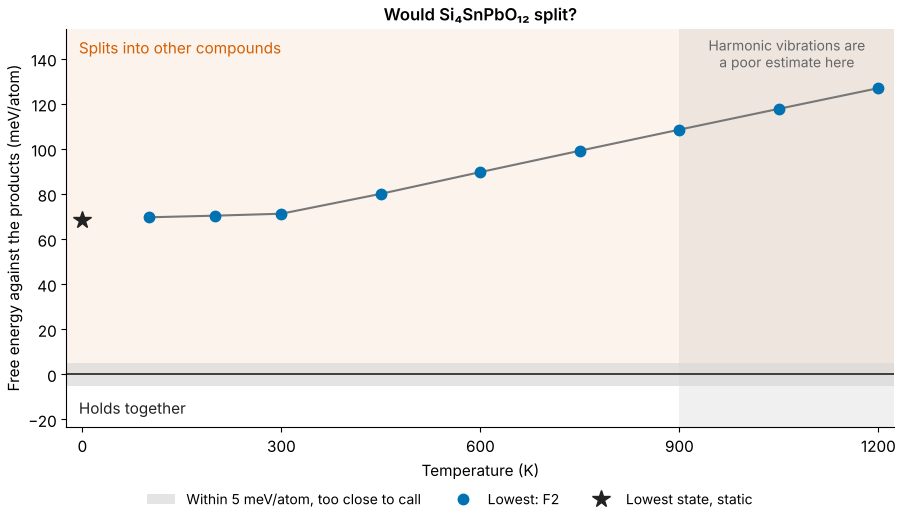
The free energy of the lowest polymorph against the lowest products at each temperature, in the learned potential with harmonic vibrations on both sides. It lies at +71.3 meV/atom at 300 K and +108.6 at 900 K. F2 owes much to soft modes, where the harmonic estimate is poor. The products are PbO2, SiO2 and SnO2 at 300 K, and SiO2, SiPbO3, SnO2 and O2 gas at 900 K. They form no solid solutions, and nothing is allowed to melt.
